# Polymorphs under pressure: Cd5Bi6PbO18F6, polymorph F1

DFT here is VASP in r²SCAN+rVV10.

The nominal charges in Cd5Bi6PbO18F6 are Cd +2, Bi +5, Pb +2, O -2 and F -1.

## The polymorphs of Cd5Bi6PbO18F6 under pressure

Pressure favours the denser polymorph, since its free energy rises at a rate equal to its volume. All are counted from F1, which has the lowest free energy at 300 K among those calculated in DFT, though it need not have the lowest static energy. To first order, one that lies ΔF above it and differs in volume by ΔV overtakes it at P = −ΔF/ΔV, where one GPa times one Å³ is 6.2415 meV. The static energy ΔE gives a second estimate, without vibrations or the orderings' entropy.

No new runs are needed for this. A static energy is that of the polymorph's lowest state, as it was relaxed for the ranking in r²SCAN+rVV10 without a U and with spins started parallel in those that keep moments, with no spin–orbit coupling, and a volume is the mean over its states by their shares at 300 K. The free energies are those of the polymorphs' ranking, which adds the learned potential's harmonic vibrations and the orderings' entropy to DFT's energies. A relaxation settles a volume only roughly, so a ΔV within a chosen 0.5%, here 0.076 Å³/atom, is taken to leave the crossing unresolved.

| polymorph | volume (Å³/atom) | ΔV (Å³/atom) | ΔF at 300 K (meV/atom) | static ΔE (meV/atom) | crossing at 300 K (GPa) | static crossing (GPa) |
| --- | --- | --- | --- | --- | --- | --- |
| F1 | 15.138 | 0.000 | 0.00 | 0.00 | — | — |
| F1-3 | 15.080 | -0.058 | +2.08 | +1.92 | unresolved | unresolved |
| F2 | 14.899 | -0.239 | +5.67 | +6.55 | 3.80 | 4.39 |
| S153 | 15.291 | +0.153 | +19.98 | +20.15 | none | none |
| S186 | 13.899 | -1.239 | +24.46 | +12.29 | 3.16 | 1.59 |
| S596 | 13.302 | -1.836 | +34.66 | +23.42 | 3.02 | 2.04 |

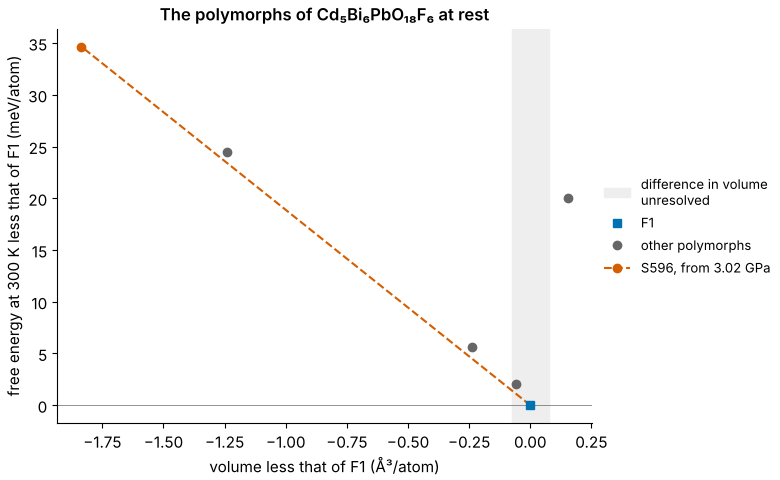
Each polymorph's free energy at 300 K against its static volume, both counted from those of F1. Pressure favours the points to the left. A dashed line leads to each polymorph that takes over, and its steepness is proportional to the pressure at which it does.

First order neglects that two polymorphs may compress differently, so it holds only at a pressure that is small beside the bulk modulus. That of F1's main ordering, as Reuss's bound from its elastic tensor, is 50.1 GPa, and the order is followed to a fifth of it, 10.0 GPa. At 300 K, S596 takes over from F1 at 34.66/(1.836 × 6.2415) = 3.02 GPa. Moving their difference in volume by 0.076 either way makes that 2.90 to 3.16 GPa, and each meV per atom of error in their free energies moves it by 0.09 GPa. Allowing for a volume that is up to 0.076 Å³/atom smaller than calculated, F1-3, F2 and S186 might overtake F1 below 3.02 GPa.

### How far to trust it

The thermal terms are the learned potential's and harmonic, which is poor for a polymorph with soft modes, and nothing here measures their error. The volumes are static ones at rest, so thermal expansion is left out. Only polymorphs that were calculated in DFT are compared, so a denser one that is high at rest would be missed, and so would decomposition into other compounds. The first-order comparison has no U, whose effect on that order wasn't calculated.
